# Carrier masses: HfMo3F22, polymorph S2

The bands are VASP's, in r²SCAN, with a Hubbard U where the polymorph has one.

The nominal charges in HfMo3F22 are Hf +4, Mo +6 and F -1.

## Carrier masses of HfMo3F22 (S2)

The values are those of state S2, which stands for the polymorph.

### The bands

The cell, in Å, is the one relaxed in r²SCAN+rVV10, with 52 atoms. Tensors below are in its Cartesian frame, directions in square brackets are the nearest short multiples of its vectors, within 8°, and k-points are fractions of its reciprocal vectors.

```
    5.0084    -0.0030    -0.0099
   -0.0155    12.1814     0.0102
   -0.0670    -4.5340    11.5421
```

The density was found in r²SCAN without spin–orbit coupling, in VASP, with plane waves to 500 eV on a 5×3×3 mesh. rVV10, which serves the forces, is left out.

VASP printed these iterations, with the energy, its change and the residuals:

```
       N       E                     dE             d eps       ncg     rms          rms(c)
DAV:   1    -0.546053957459E+03   -0.54605E+03   -0.92634E+00 14928   0.154E+01    0.480E+01
DAV:   2    -0.545770599676E+03    0.28336E+00   -0.88992E-01 17512   0.707E+00    0.346E+01
DAV:   3    -0.546294469420E+03   -0.52387E+00   -0.13449E+00 17352   0.788E+00    0.695E+00
DAV:   4    -0.545719611473E+03    0.57486E+00   -0.71490E-01 16872   0.631E+00    0.275E+00
DAV:   5    -0.545738243676E+03   -0.18632E-01   -0.10390E-01 17584   0.131E+00    0.107E+00
DAV:   6    -0.545739665366E+03   -0.14217E-02   -0.28399E-03 16272   0.272E-01    0.903E-01
DAV:   7    -0.545739193931E+03    0.47144E-03   -0.13996E-03 16184   0.182E-01    0.571E-01
DAV:   8    -0.545738831930E+03    0.36200E-03   -0.62981E-05  7360   0.512E-02    0.205E-01
DAV:   9    -0.545738772238E+03    0.59692E-04   -0.43902E-05  6784   0.515E-02    0.636E-02
DAV:  10    -0.545738738156E+03    0.34082E-04   -0.77250E-05  6936   0.408E-02    0.125E-02
DAV:  11    -0.545738765531E+03   -0.27375E-04   -0.42855E-05  6584   0.438E-02    0.805E-03
DAV:  12    -0.545738718372E+03    0.47159E-04   -0.14106E-05  6536   0.212E-02    0.170E-02
DAV:  13    -0.545738714949E+03    0.34235E-05   -0.13922E-05  6464   0.168E-02
   1 F= -.54573871E+03 E0= -.54573871E+03  d E =-.470724E-13
```

Transport needs the bands' slopes within a few kT of each edge, which a uniform mesh smooths over where a valley is narrow. So the levels were found on an 8×4×4 mesh. No band bends sharply enough near an edge to need a finer spacing there. The mesh has 68 distinct k-points. 54 valence and 18 conduction bands come within 1.2 eV of the edges, and BoltzTraP2 fitted each by a Fourier series that reaches 85 Å in real space. The density, the levels and the fit took 7057 s on 16 CPUs (AMD EPYC).

These are the levels in eV that VASP returned at those k-points, beginning with the nearest to either edge. V1 is the highest valence level and C1 the lowest conduction level.

| k | V3 | V2 | V1 | C1 | C2 | C3 |
| --- | --- | --- | --- | --- | --- | --- |
| (0.5, 0, 0.5) | −2.5845 | −2.3711 | −2.3614 | 1.8034 | 1.8053 | 1.8143 |
| (0, 0, 0) | −2.6329 | −2.3798 | −2.3720 | 1.7859 | 1.8036 | 1.8379 |
| (0.5, 0.25, 0.5) | −2.5825 | −2.3708 | −2.3624 | 1.7990 | 1.8026 | 1.8129 |
| (0.5, 0, 0.25) | −2.5835 | −2.3707 | −2.3626 | 1.8012 | 1.8085 | 1.8155 |
| (0.5, 0.25, 0.25) | −2.5834 | −2.3704 | −2.3628 | 1.8007 | 1.8045 | 1.8145 |
| (0.5, 0.5, 0.5) | −2.5805 | −2.3710 | −2.3628 | 1.7969 | 1.7980 | 1.8109 |
| (0.375, −0.25, 0.5) | −2.5781 | −2.3731 | −2.3633 | 1.8075 | 1.8153 | 1.8189 |
| (0.5, 0.25, −0.25) | −2.5826 | −2.3705 | −2.3634 | 1.8009 | 1.8046 | 1.8109 |
| (0.375, −0.25, 0.25) | −2.5778 | −2.3744 | −2.3636 | 1.8067 | 1.8157 | 1.8247 |
| (0.5, 0.5, 0.25) | −2.5814 | −2.3704 | −2.3636 | 1.7989 | 1.8022 | 1.8105 |
| (0.375, 0, 0.5) | −2.5790 | −2.3719 | −2.3637 | 1.8055 | 1.8196 | 1.8209 |
| (0.375, −0.25, −0.25) | −2.5788 | −2.3728 | −2.3637 | 1.8042 | 1.8189 | 1.8260 |
| (0.375, 0, 0.25) | −2.5784 | −2.3723 | −2.3638 | 1.8080 | 1.8154 | 1.8261 |
| (0.5, 0, 0) | −2.5833 | −2.3703 | −2.3640 | 1.8005 | 1.8124 | 1.8154 |
| (0, 0.25, 0) | −2.6313 | −2.3808 | −2.3739 | 1.7887 | 1.8004 | 1.8385 |
| (0.5, 0.25, 0) | −2.5828 | −2.3700 | −2.3643 | 1.8009 | 1.8091 | 1.8149 |
| (0.375, −0.25, 0) | −2.5784 | −2.3741 | −2.3644 | 1.8038 | 1.8222 | 1.8304 |
| (0, 0.5, 0) | −2.6315 | −2.3818 | −2.3764 | 1.7889 | 1.8007 | 1.8355 |
| (0.375, 0, 0) | −2.5801 | −2.3723 | −2.3646 | 1.8038 | 1.8240 | 1.8290 |
| (0.5, 0.5, 0) | −2.5824 | −2.3696 | −2.3647 | 1.7995 | 1.8087 | 1.8117 |
| (0.375, 0.5, 0.5) | −2.5770 | −2.3724 | −2.3648 | 1.8066 | 1.8121 | 1.8161 |
| (0.375, 0.5, 0.25) | −2.5760 | −2.3732 | −2.3649 | 1.8061 | 1.8148 | 1.8212 |
| (0.375, 0, −0.25) | −2.5806 | −2.3716 | −2.3650 | 1.8023 | 1.8227 | 1.8278 |
| (0.375, 0.5, −0.25) | −2.5774 | −2.3714 | −2.3653 | 1.8054 | 1.8147 | 1.8211 |
| (0.375, 0.25, 0.25) | −2.5763 | −2.3703 | −2.3654 | 1.8068 | 1.8149 | 1.8233 |
| (0.375, 0.5, 0) | −2.5763 | −2.3719 | −2.3657 | 1.8048 | 1.8191 | 1.8269 |
| (0.375, 0.25, 0.5) | −2.5779 | −2.3703 | −2.3659 | 1.8040 | 1.8174 | 1.8186 |
| (0, 0.25, −0.25) | −2.6318 | −2.3806 | −2.3739 | 1.7904 | 1.8045 | 1.8327 |
| (0, 0, 0.25) | −2.6323 | −2.3790 | −2.3745 | 1.7912 | 1.8072 | 1.8326 |
| (0.375, 0.25, 0) | −2.5777 | −2.3695 | −2.3668 | 1.8055 | 1.8188 | 1.8266 |
| (0.375, 0.25, −0.25) | −2.5793 | −2.3691 | −2.3674 | 1.8036 | 1.8182 | 1.8225 |
| (0, 0.5, 0.25) | −2.6313 | −2.3821 | −2.3752 | 1.7923 | 1.8033 | 1.8311 |
| (0.25, −0.25, 0.25) | −2.5869 | −2.3774 | −2.3684 | 1.8040 | 1.8302 | 1.8436 |
| (0.25, −0.25, 0.5) | −2.5871 | −2.3766 | −2.3684 | 1.8064 | 1.8314 | 1.8366 |
| (0.125, 0, 0) | −2.6055 | −2.3777 | −2.3725 | 1.7929 | 1.8108 | 1.8455 |
| (0.25, 0, 0.25) | −2.5873 | −2.3745 | −2.3686 | 1.8054 | 1.8278 | 1.8415 |
| (0.25, −0.25, 0) | −2.5878 | −2.3780 | −2.3686 | 1.8029 | 1.8266 | 1.8479 |
| (0.25, −0.25, −0.25) | −2.5878 | −2.3768 | −2.3688 | 1.8050 | 1.8280 | 1.8410 |
| (0.25, 0, 0) | −2.5886 | −2.3748 | −2.3691 | 1.8037 | 1.8262 | 1.8446 |
| (0, 0.25, 0.25) | −2.6326 | −2.3799 | −2.3762 | 1.7936 | 1.8055 | 1.8296 |
| (0.25, 0.5, 0.25) | −2.5833 | −2.3774 | −2.3694 | 1.8036 | 1.8276 | 1.8462 |
| (0.25, 0.5, 0.5) | −2.5839 | −2.3764 | −2.3694 | 1.8054 | 1.8308 | 1.8391 |
| (0.125, −0.25, 0) | −2.6064 | −2.3799 | −2.3737 | 1.7939 | 1.8092 | 1.8459 |
| (0.25, 0.5, 0) | −2.5851 | −2.3768 | −2.3695 | 1.8040 | 1.8271 | 1.8442 |
| (0.25, 0.5, −0.25) | −2.5858 | −2.3757 | −2.3697 | 1.8060 | 1.8281 | 1.8408 |
| (0.25, 0, 0.5) | −2.5864 | −2.3743 | −2.3698 | 1.8058 | 1.8256 | 1.8397 |
| (0.25, 0, −0.25) | −2.5876 | −2.3749 | −2.3700 | 1.8043 | 1.8248 | 1.8442 |
| (0.125, 0.5, 0) | −2.6078 | −2.3806 | −2.3742 | 1.7946 | 1.8105 | 1.8399 |
| (0.25, 0.25, 0.25) | −2.5836 | −2.3738 | −2.3702 | 1.8048 | 1.8253 | 1.8442 |
| (0.125, −0.25, 0.25) | −2.6065 | −2.3798 | −2.3725 | 1.7947 | 1.8163 | 1.8382 |
| (0.125, 0.25, 0) | −2.6067 | −2.3784 | −2.3727 | 1.7950 | 1.8098 | 1.8395 |
| (0.25, 0.25, 0) | −2.5857 | −2.3728 | −2.3706 | 1.8050 | 1.8271 | 1.8417 |
| (0.125, 0.5, 0.25) | −2.6084 | −2.3808 | −2.3737 | 1.7951 | 1.8152 | 1.8348 |
| (0.25, 0.25, 0.5) | −2.5834 | −2.3736 | −2.3712 | 1.8051 | 1.8253 | 1.8416 |
| (0.25, 0.25, −0.25) | −2.5856 | −2.3730 | −2.3713 | 1.8053 | 1.8262 | 1.8425 |
| (0, 0.5, 0.5) | −2.6310 | −2.3810 | −2.3752 | 1.7961 | 1.8131 | 1.8147 |
| (0.125, 0, 0.25) | −2.6064 | −2.3777 | −2.3724 | 1.7964 | 1.8173 | 1.8334 |
| (0.125, 0.25, 0.25) | −2.6081 | −2.3780 | −2.3741 | 1.7968 | 1.8163 | 1.8296 |
| (0, 0.25, 0.5) | −2.6330 | −2.3797 | −2.3760 | 1.7971 | 1.8141 | 1.8179 |
| (0.125, 0.25, −0.25) | −2.6066 | −2.3776 | −2.3742 | 1.7973 | 1.8095 | 1.8365 |
| (0.125, 0, −0.25) | −2.6062 | −2.3770 | −2.3751 | 1.7977 | 1.8102 | 1.8381 |
| (0.125, 0.5, 0.5) | −2.6089 | −2.3801 | −2.3735 | 1.7994 | 1.8174 | 1.8279 |
| (0, 0, 0.5) | −2.6339 | −2.3781 | −2.3768 | 1.7980 | 1.8142 | 1.8231 |
| (0.125, −0.25, 0.5) | −2.6074 | −2.3789 | −2.3738 | 1.8010 | 1.8187 | 1.8313 |
| (0.125, 0.5, −0.25) | −2.6084 | −2.3802 | −2.3739 | 1.7990 | 1.8099 | 1.8361 |
| (0.125, −0.25, −0.25) | −2.6075 | −2.3796 | −2.3746 | 1.7993 | 1.8114 | 1.8344 |
| (0.125, 0.25, 0.5) | −2.6079 | −2.3783 | −2.3747 | 1.8000 | 1.8150 | 1.8282 |
| (0.125, 0, 0.5) | −2.6076 | −2.3769 | −2.3754 | 1.8016 | 1.8154 | 1.8330 |

BoltzTraP2 returned −2.3614 eV for the valence band's top and 1.7859 eV for the conduction band's bottom. Their difference is a gap of 4.147 eV, against 4.150 eV in the run that relaxed the cell, which had rVV10 and other settings. A semilocal gap is too narrow, and a hybrid functional widens it by mixing in exact exchange. In separate runs in our DFT code, the dielectric-dependent hybrid of r²SCAN made this state's gap 4.088 eV wider than r²SCAN did, so for transport the two sides were moved that much further apart. That matters only for carriers that heat excites across it, and leaves the masses as they are.

A series can swing between its points, so 40 further k-points beside the edges were calculated and kept out of the fit:

| k | V1 calculated | V1 fitted | C1 calculated | C1 fitted |
| --- | --- | --- | --- | --- |
| (0.004, −0.018, −0.011) | −2.3720 | −2.3720 | 1.7859 | 1.7860 |
| (−0.02, −0.013, 0.028) | −2.3721 | −2.3721 | 1.7861 | 1.7862 |
| (−0.012, 0.048, −0.071) | −2.3722 | −2.3722 | 1.7862 | 1.7863 |
| (−0.051, 0.088, 0.057) | −2.3732 | −2.3733 | 1.7883 | 1.7884 |
| (0.004, −0.018, 0.239) | −2.3742 | −2.3742 | 1.7906 | 1.7906 |
| (−0.02, −0.013, 0.278) | −2.3751 | −2.3751 | 1.7924 | 1.7925 |
| (−0.012, 0.048, 0.179) | −2.3741 | −2.3740 | 1.7896 | 1.7896 |
| (−0.051, 0.088, 0.307) | −2.3763 | −2.3762 | 1.7956 | 1.7958 |
| (0.004, 0.232, −0.011) | −2.3735 | −2.3736 | 1.7884 | 1.7884 |
| (−0.02, 0.237, 0.028) | −2.3741 | −2.3742 | 1.7889 | 1.7890 |
| (−0.012, 0.298, −0.071) | −2.3741 | −2.3741 | 1.7888 | 1.7887 |
| (−0.051, 0.338, 0.057) | −2.3757 | −2.3755 | 1.7906 | 1.7907 |
| (0.004, 0.232, −0.261) | −2.3739 | −2.3740 | 1.7907 | 1.7907 |
| (−0.02, 0.237, −0.222) | −2.3735 | −2.3736 | 1.7896 | 1.7896 |
| (−0.012, 0.298, −0.321) | −2.3744 | −2.3744 | 1.7924 | 1.7925 |
| (−0.051, 0.338, −0.193) | −2.3739 | −2.3740 | 1.7902 | 1.7903 |
| (0.004, 0.482, −0.011) | −2.3763 | −2.3764 | 1.7889 | 1.7889 |
| (−0.02, 0.487, 0.028) | −2.3763 | −2.3763 | 1.7892 | 1.7892 |
| (−0.012, −0.452, −0.071) | −2.3763 | −2.3763 | 1.7893 | 1.7894 |
| (−0.051, −0.412, 0.057) | −2.3751 | −2.3751 | 1.7905 | 1.7906 |
| (−0.496, −0.018, 0.239) | −2.3627 | −2.3628 | 1.8009 | 1.8010 |
| (0.48, −0.013, 0.278) | −2.3623 | −2.3623 | 1.8022 | 1.8022 |
| (0.488, 0.048, 0.179) | −2.3630 | −2.3631 | 1.8013 | 1.8014 |
| (0.449, 0.088, 0.307) | −2.3623 | −2.3625 | 1.8048 | 1.8040 |
| (−0.496, −0.018, 0.489) | −2.3613 | −2.3614 | 1.8033 | 1.8033 |
| (0.48, −0.013, −0.472) | −2.3614 | −2.3615 | 1.8032 | 1.8033 |
| (0.488, 0.048, 0.429) | −2.3614 | −2.3615 | 1.8034 | 1.8032 |
| (0.449, 0.088, −0.443) | −2.3623 | −2.3626 | 1.8014 | 1.8018 |
| (−0.496, 0.232, 0.239) | −2.3628 | −2.3628 | 1.8009 | 1.8008 |
| (0.48, 0.237, 0.278) | −2.3628 | −2.3628 | 1.8010 | 1.8012 |
| (0.488, 0.298, 0.179) | −2.3635 | −2.3636 | 1.8004 | 1.8007 |
| (0.449, 0.338, 0.307) | −2.3636 | −2.3635 | 1.7999 | 1.8011 |
| (−0.496, 0.232, 0.489) | −2.3621 | −2.3623 | 1.7995 | 1.7994 |
| (0.48, 0.237, −0.472) | −2.3627 | −2.3627 | 1.7988 | 1.7990 |
| (0.488, 0.298, 0.429) | −2.3626 | −2.3627 | 1.7982 | 1.7986 |
| (0.449, 0.338, −0.443) | −2.3639 | −2.3638 | 1.7989 | 1.7993 |
| (−0.496, 0.482, 0.489) | −2.3628 | −2.3628 | 1.7970 | 1.7969 |
| (0.48, 0.487, −0.472) | −2.3629 | −2.3629 | 1.7973 | 1.7974 |
| (0.488, −0.452, 0.429) | −2.3629 | −2.3628 | 1.7975 | 1.7976 |
| (0.449, −0.412, −0.443) | −2.3630 | −2.3628 | 1.8004 | 1.8001 |

Over all the bands, weighted by how near each level is to its edge, the root mean square miss is 0.7 meV. The series doesn't overshoot the calculated edges.

### Valleys and band edges

A valley is a minimum of a band's distance from the gap. Minima with a barrier of under 15 meV between them count as one valley, which is placed at a point of symmetry if it holds one, and its depth is that of its lowest point. These lie within 0.3 eV of their edge. Copies are those that symmetry makes, less any that are joined in that way, and more copies or bands hold more carriers at the same energy.

| Carriers | k | Depth (eV) | Copies | Bands |
| --- | --- | --- | --- | --- |
| holes | (0.5, 0, 0.5) | 0.000 | 1 | 1 |
| holes | (0.5, 0.5, 0) | 0.008 | 1 | 1 |
| holes | (0.5, 0.5, 0.5) | 0.214 | 1 | 1 |
| holes | (0.5, 0.5, 0) | 0.222 | 1 | 1 |
| holes | (0, 0, 0.5) | 0.279 | 1 | 1 |
| holes | (0, 0.5, 0) | 0.298 | 1 | 1 |
| electrons | (0, 0, 0) | 0.000 | 1 | 1 |
| electrons | (0.5, 0.5, 0.5) | 0.012 | 1 | 2 |
| electrons | (0, 0.5, 0) | 0.014 | 1 | 1 |
| electrons | (0, 0.5, 0.5) | 0.029 | 1 | 1 |
| electrons | (0.5, 0.5, 0) | 0.035 | 1 | 1 |
| electrons | (0, 0, 0.5) | 0.039 | 1 | 1 |
| electrons | (0.5, 0, 0) | 0.057 | 1 | 1 |
| electrons | (0.5, 0.5, 0) | 0.069 | 1 | 1 |
| electrons | (0.5, 0, 0.5) | 0.072 | 1 | 2 |
| electrons | (0.5, 0, 0) | 0.103 | 1 | 1 |

The highest valence band is 0.02 eV wide among the calculated points, and the lowest conduction band 0.02 eV.

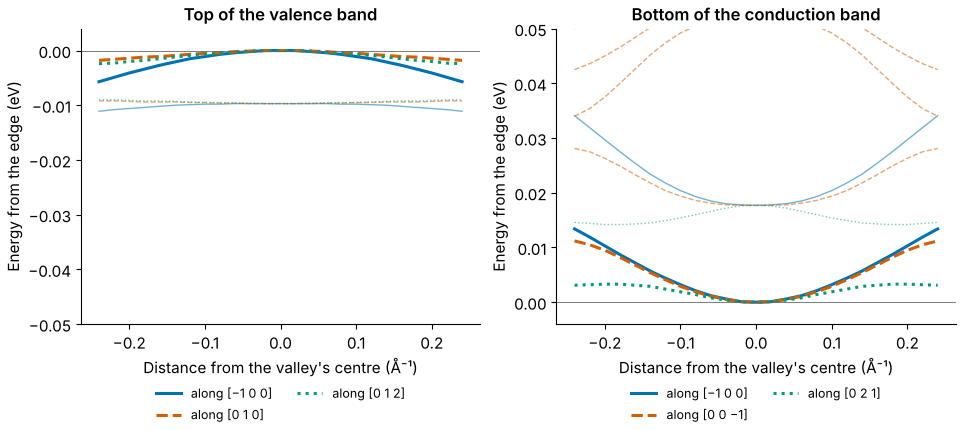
The interpolated bands of HfMo3F22 (S2) near each edge, in r²SCAN, along the three principal axes of that side's conductivity. Thick lines are the band at the edge, and thin ones any of the next three that come into view. The two panels have their own scales.

The band at the holes' edge, in eV from that edge, through k = (0.5, 0, 0.5):

| Distance (Å⁻¹) | Along [−1 0 0] | Along [0 1 0] | Along [0 1 2] |
| --- | --- | --- | --- |
| −0.24 | −0.0057 | −0.0018 | −0.0024 |
| −0.22 | −0.0049 | −0.0016 | −0.0023 |
| −0.20 | −0.0041 | −0.0014 | −0.0020 |
| −0.18 | −0.0034 | −0.0012 | −0.0018 |
| −0.16 | −0.0027 | −0.0011 | −0.0015 |
| −0.14 | −0.0021 | −0.0009 | −0.0012 |
| −0.12 | −0.0015 | −0.0007 | −0.0009 |
| −0.10 | −0.0011 | −0.0005 | −0.0007 |
| −0.08 | −0.0007 | −0.0004 | −0.0005 |
| −0.06 | −0.0004 | −0.0002 | −0.0003 |
| −0.04 | −0.0002 | −0.0001 | −0.0001 |
| −0.02 | 0.0000 | 0.0000 | 0.0000 |
| 0.00 | 0.0000 | 0.0000 | 0.0000 |
| 0.02 | 0.0000 | 0.0000 | 0.0000 |
| 0.04 | −0.0002 | −0.0001 | −0.0001 |
| 0.06 | −0.0004 | −0.0002 | −0.0003 |
| 0.08 | −0.0007 | −0.0004 | −0.0005 |
| 0.10 | −0.0011 | −0.0005 | −0.0007 |
| 0.12 | −0.0015 | −0.0007 | −0.0009 |
| 0.14 | −0.0021 | −0.0009 | −0.0012 |
| 0.16 | −0.0027 | −0.0011 | −0.0015 |
| 0.18 | −0.0034 | −0.0012 | −0.0018 |
| 0.20 | −0.0041 | −0.0014 | −0.0020 |
| 0.22 | −0.0049 | −0.0016 | −0.0023 |
| 0.24 | −0.0057 | −0.0018 | −0.0024 |

Its rise is its mean move away from the gap at ±0.04 Å⁻¹, and a parabola has m/mₑ = 3.81 eV Å² × k² over that rise. These masses are the fitted series' at this one point, and the next section's average over all the warm carriers.

| Along | Rise (meV) | Mass (mₑ) |
| --- | --- | --- |
| [−1 0 0] | 0.20 | flat |
| [0 1 0] | 0.10 | flat |
| [0 1 2] | 0.10 | flat |

The band at the electrons' edge, in eV from that edge, through k = (0, 0, 0):

| Distance (Å⁻¹) | Along [−1 0 0] | Along [0 0 −1] | Along [0 2 1] |
| --- | --- | --- | --- |
| −0.24 | 0.0134 | 0.0112 | 0.0031 |
| −0.22 | 0.0119 | 0.0105 | 0.0032 |
| −0.20 | 0.0103 | 0.0095 | 0.0033 |
| −0.18 | 0.0087 | 0.0082 | 0.0033 |
| −0.16 | 0.0072 | 0.0068 | 0.0031 |
| −0.14 | 0.0057 | 0.0054 | 0.0029 |
| −0.12 | 0.0044 | 0.0041 | 0.0024 |
| −0.10 | 0.0032 | 0.0029 | 0.0019 |
| −0.08 | 0.0021 | 0.0019 | 0.0014 |
| −0.06 | 0.0012 | 0.0011 | 0.0008 |
| −0.04 | 0.0006 | 0.0005 | 0.0004 |
| −0.02 | 0.0001 | 0.0001 | 0.0001 |
| 0.00 | 0.0000 | 0.0000 | 0.0000 |
| 0.02 | 0.0001 | 0.0001 | 0.0001 |
| 0.04 | 0.0006 | 0.0005 | 0.0004 |
| 0.06 | 0.0012 | 0.0011 | 0.0008 |
| 0.08 | 0.0021 | 0.0019 | 0.0014 |
| 0.10 | 0.0032 | 0.0029 | 0.0019 |
| 0.12 | 0.0044 | 0.0041 | 0.0024 |
| 0.14 | 0.0057 | 0.0054 | 0.0029 |
| 0.16 | 0.0072 | 0.0068 | 0.0031 |
| 0.18 | 0.0087 | 0.0082 | 0.0033 |
| 0.20 | 0.0103 | 0.0095 | 0.0033 |
| 0.22 | 0.0119 | 0.0105 | 0.0032 |
| 0.24 | 0.0134 | 0.0112 | 0.0031 |

Its rises and masses are found in the same way. A rise that is smaller than the fit's miss gives only a rough mass.

| Along | Rise (meV) | Mass (mₑ) |
| --- | --- | --- |
| [−1 0 0] | 0.60 | 10 |
| [0 0 −1] | 0.50 | 12 |
| [0 2 1] | 0.40 | 15 |

### Effective masses

The mass that counts for conduction averages over every valley and band that the carriers occupy. With one time τ between collisions, σ = ne²τ/m, so the calculated σ/τ and n give the tensor 1/m without any knowledge of τ.

For holes at 300 K, BoltzTraP2 returned these densities and conductivities, with σ/τ in 10¹⁶ S/(m s):

| Fermi level into the band (eV) | Holes per cm³ | xx | xy | xz | yy | yz | zz |
| --- | --- | --- | --- | --- | --- | --- | --- |
| −0.330 | 1.08×10¹⁶ | 0.0001 | 0.0000 | 0.0000 | 0.0000 | 0.0000 | 0.0000 |
| −0.310 | 2.35×10¹⁶ | 0.0001 | 0.0000 | 0.0000 | 0.0001 | 0.0000 | 0.0000 |
| −0.290 | 5.09×10¹⁶ | 0.0003 | 0.0000 | 0.0000 | 0.0001 | 0.0000 | 0.0000 |
| −0.270 | 1.10×10¹⁷ | 0.0007 | −0.0001 | 0.0000 | 0.0002 | 0.0000 | 0.0001 |
| −0.250 | 2.39×10¹⁷ | 0.0015 | −0.0001 | −0.0001 | 0.0005 | 0.0000 | 0.0002 |
| −0.230 | 5.19×10¹⁷ | 0.0033 | −0.0002 | −0.0001 | 0.0012 | 0.0000 | 0.0004 |
| −0.210 | 1.12×10¹⁸ | 0.0071 | −0.0005 | −0.0003 | 0.0025 | 0.0000 | 0.0008 |
| −0.190 | 2.44×10¹⁸ | 0.0154 | −0.0012 | −0.0007 | 0.0054 | 0.0000 | 0.0017 |
| −0.170 | 5.28×10¹⁸ | 0.0334 | −0.0025 | −0.0015 | 0.0117 | −0.0001 | 0.0037 |
| −0.150 | 1.14×10¹⁹ | 0.0722 | −0.0054 | −0.0032 | 0.0254 | −0.0001 | 0.0080 |
| −0.130 | 2.47×10¹⁹ | 0.1558 | −0.0117 | −0.0068 | 0.0548 | −0.0003 | 0.0173 |
| −0.110 | 5.33×10¹⁹ | 0.3342 | −0.0251 | −0.0147 | 0.1176 | −0.0005 | 0.0372 |

Between those rows, the 1.0×10¹⁷ holes per cm³ of a net doping of 10¹⁷ have this σ/τ, in the same unit:

```
    0.000634    -0.000047    -0.000028
   -0.000047     0.000223    -0.000001
   -0.000028    -0.000001     0.000070
```

Dividing by ne²/mₑ = 0.2818, also in that unit, gives 1/m in 1/mₑ:

```
    0.00225    -0.00017    -0.00010
   -0.00017     0.00079     0.00000
   -0.00010     0.00000     0.00025
```

Its principal masses are over 30 along [1 0 0], over 30 along [0 1 0] and over 30 along [0 1 2]. The conductivity mass of grains side by side is their harmonic mean, 912 mₑ, which says only that the band is flat and its carriers are localised. The Fermi level lies 0.273 eV from the edge, inside the gap, where one parabolic band of free electrons would hold 6.62×10¹⁴ per cm³. The density-of-states mass is therefore (1.00×10¹⁷/6.62×10¹⁴)^(2/3) = 28.4 mₑ.

With four different tenths of the k-points left out of the fit, though never the two at the edges, the conductivity mass is 922.7, 926.5, 916.3 and 917.7. Its largest change, 14 mₑ, is taken as the error from the sampling.

For electrons at 300 K, BoltzTraP2 returned these densities and conductivities, with σ/τ in 10¹⁶ S/(m s):

| Fermi level into the band (eV) | Electrons per cm³ | xx | xy | xz | yy | yz | zz |
| --- | --- | --- | --- | --- | --- | --- | --- |
| −0.330 | 1.13×10¹⁶ | 0.0007 | 0.0000 | 0.0000 | 0.0001 | 0.0000 | 0.0002 |
| −0.310 | 2.44×10¹⁶ | 0.0014 | 0.0000 | 0.0000 | 0.0002 | −0.0001 | 0.0004 |
| −0.290 | 5.29×10¹⁶ | 0.0031 | 0.0000 | 0.0001 | 0.0004 | −0.0002 | 0.0008 |
| −0.270 | 1.15×10¹⁷ | 0.0068 | 0.0000 | 0.0001 | 0.0009 | −0.0005 | 0.0018 |
| −0.250 | 2.49×10¹⁷ | 0.0147 | −0.0001 | 0.0003 | 0.0020 | −0.0010 | 0.0039 |
| −0.230 | 5.39×10¹⁷ | 0.0319 | −0.0002 | 0.0006 | 0.0043 | −0.0021 | 0.0085 |
| −0.210 | 1.17×10¹⁸ | 0.0692 | −0.0005 | 0.0014 | 0.0092 | −0.0047 | 0.0185 |
| −0.190 | 2.53×10¹⁸ | 0.1499 | −0.0011 | 0.0029 | 0.0200 | −0.0101 | 0.0400 |
| −0.170 | 5.49×10¹⁸ | 0.3249 | −0.0024 | 0.0064 | 0.0433 | −0.0219 | 0.0866 |
| −0.150 | 1.19×10¹⁹ | 0.7035 | −0.0052 | 0.0138 | 0.0937 | −0.0473 | 0.1876 |
| −0.130 | 2.57×10¹⁹ | 1.5219 | −0.0112 | 0.0299 | 0.2028 | −0.1023 | 0.4057 |
| −0.110 | 5.56×10¹⁹ | 3.2845 | −0.0243 | 0.0646 | 0.4380 | −0.2205 | 0.8750 |

Between those rows, the 1.0×10¹⁷ electrons per cm³ of a net doping of 10¹⁷ have this σ/τ, in the same unit:

```
    0.005921    -0.000043     0.000116
   -0.000043     0.000789    -0.000398
    0.000116    -0.000398     0.001579
```

Dividing by ne²/mₑ = 0.2818, also in that unit, gives 1/m in 1/mₑ:

```
    0.02101    -0.00015     0.00041
   -0.00015     0.00280    -0.00141
    0.00041    -0.00141     0.00560
```

Its principal masses are over 30 along [1 0 0], over 30 along [0 0 1] and over 30 along [0 2 1]. The conductivity mass of grains side by side is their harmonic mean, 102 mₑ, which says only that the band is flat and its carriers are localised. The Fermi level lies 0.274 eV from the edge, inside the gap, where one parabolic band of free electrons would hold 6.37×10¹⁴ per cm³. The density-of-states mass is therefore (1.00×10¹⁷/6.37×10¹⁴)^(2/3) = 29.1 mₑ.

With four different tenths of the k-points left out of the fit, though never the two at the edges, the conductivity mass is 103.3, 103.3, 102.5 and 102.9. Its largest change, 1.3 mₑ, is taken as the error from the sampling. BoltzTraP2's four fits and sums, for both carriers, took 36 s on 4 CPUs (AMD EPYC).

Hotter carriers reach further from the edge, where a band is no longer a parabola and other valleys begin:

| Carriers | T (K) | Lightest | Middle | Heaviest | Conductivity mass | Density-of-states mass |
| --- | --- | --- | --- | --- | --- | --- |
| holes | 300 | over 30 | over 30 | over 30 | over 30 | 28.4 |
| holes | 600 | over 30 | over 30 | over 30 | over 30 | 16.4 |
| holes | 900 | over 30 | over 30 | over 30 | over 30 | 12.0 |
| electrons | 300 | over 30 | over 30 | over 30 | over 30 | 29.1 |
| electrons | 600 | over 30 | over 30 | over 30 | over 30 | 25.6 |
| electrons | 900 | over 30 | over 30 | over 30 | over 30 | 22.7 |

### Polarons

A carrier in a polar crystal polarises the ions round it, and drags that cloud along. The coupling comes from the gap between the electronic permittivity ε∞ and the static one ε₀, which were calculated with the infrared response:

```
    2.408    -0.007    -0.016
   -0.007     2.397    -0.033
   -0.016    -0.033     2.327
```

```
    5.234     0.048     0.130
    0.048     4.376    -0.214
    0.130    -0.214     3.917
```

For long waves along x, y and z the longitudinal modes are the zeros of ε(ω), and each contributes a part of 1/ε∞ − 1/ε₀, here divided by three for the mean over the directions. The strongest are:

| Wave along | Energy (meV) | Frequency (THz) | Part of 1/ε∞ − 1/ε₀ |
| --- | --- | --- | --- |
| x | 95.9 | 23.18 | 0.0268 |
| y | 96.3 | 23.29 | 0.0263 |
| z | 97.0 | 23.44 | 0.0215 |
| x | 32.5 | 7.86 | 0.0146 |
| z | 32.6 | 7.87 | 0.0129 |
| y | 32.8 | 7.94 | 0.0107 |
| x | 58.4 | 14.12 | 0.0053 |
| x | 23.3 | 5.64 | 0.0049 |
| y | 43.4 | 10.50 | 0.0040 |
| x | 3.8 | 0.92 | 0.0036 |
| y | 25.2 | 6.09 | 0.0032 |
| y | 33.0 | 7.99 | 0.0028 |
| y | 66.3 | 16.04 | 0.0028 |
| z | 19.2 | 4.63 | 0.0026 |
| x | 37.3 | 9.02 | 0.0024 |
| x | 95.5 | 23.10 | 0.0022 |
| y | 91.8 | 22.19 | 0.0020 |
| y | 34.7 | 8.39 | 0.0019 |
| z | 22.7 | 5.50 | 0.0019 |
| z | 3.7 | 0.90 | 0.0018 |
| y | 31.1 | 7.53 | 0.0018 |
| z | 37.1 | 8.97 | 0.0017 |
| x | 19.1 | 4.62 | 0.0016 |
| z | 91.9 | 22.21 | 0.0016 |
| y | 4.2 | 1.01 | 0.0015 |
| z | 93.2 | 22.53 | 0.0013 |
| z | 57.2 | 13.84 | 0.0013 |
| x | 31.7 | 7.67 | 0.0013 |
| z | 24.7 | 5.97 | 0.0012 |
| x | 10.9 | 2.63 | 0.0012 |

All of them add up to 0.1958. They are replaced by the one phonon that a slow carrier would absorb as often, which is 35.1 meV at 300 K.

The holes and the electrons have a mass over 30, so they are localised already, and the models of a polaron and a hydrogen-like dopant don't apply to them.

### The undoped crystal

A band holds carriers as N = 2(m kT/2πħ²)^(3/2) levels at its edge would, with m the density-of-states mass above. Heat then excites nᵢ = √(N_c N_v) exp(−E_g/2kT) of each kind. The gap is 4.147 + 4.088 = 8.235 eV, with the correction from the dielectric-dependent hybrid of r²SCAN, and is kept at its value for atoms at rest. Hybrids differ in how much exact exchange they mix in, and so in the gap. In the calculation of this polymorph's optics, HSE06 widens it by 5.479 − 4.152 = 1.327 eV. That would multiply nᵢ at 300 K by exp((4.088 − 1.327) eV/2kT), which is about 1.6×10²³, and shows how uncertain nᵢ is.

| T (K) | N_c (per cm³) | N_v (per cm³) | E_g/2kT | nᵢ (per cm³) | Fermi level above the valence top (eV) |
| --- | --- | --- | --- | --- | --- |
| 300 | 3.94×10²¹ | 3.79×10²¹ | 159.28 | 2.59×10⁻⁴⁸ | 4.117 |
| 600 | 9.17×10²¹ | 4.69×10²¹ | 79.64 | 1.70×10⁻¹³ | 4.100 |
| 900 | 1.41×10²² | 5.39×10²¹ | 53.09 | 0.0763 | 4.080 |

### Limits

A mass's error bar is its largest change when a tenth of the k-points is left out of the fit. That covers the sampling alone, and not the functional or the model. Spin–orbit coupling is left out of S2, though heavy elements make up much of a band edge in the run that relaxed the cell, so that side's mass is uncertain. No Boltzmann mobility is given for holes. The holes' conductivity mass is over 3 electron masses, so they would go only about an atomic spacing between collisions, and band transport doesn't describe them. No Boltzmann mobility is given for electrons. The electrons' conductivity mass is over 3 electron masses, so they would go only about an atomic spacing between collisions, and band transport doesn't describe them. Whether the crystal can be doped is a question for its defects.
